# The orderings of YbUCr2Se6 on framework F2

The nominal charges in YbUCr2Se6 are Yb +3, U +3, Cr +3 and Se -2. This lists ways in which its elements can be arranged on one framework, each relaxed, atoms and cell together. These energies come from the open learned potential PET-OMat (pet-omat-s v1.0.0), an open potential that learned PBE, not from DFT, and are for static structures at zero pressure.

Framework F2 was taken from state S88. In its cell of 40 atoms, Yb and U share sites, which gives 70 arrangements. With the shared sites taken as alike it has space group Cmcm, and 32 symmetry operations map the cell on itself. Symmetry leaves 10 distinct ones, and all were relaxed.

The mean cell, in Å and degrees: a 7.671, b 9.292, c 12.102, α 90.0, β 90.0, γ 90.0
Its other atoms, in fractional coordinates:
Cr 0.250 0.000 0.500
Cr 0.000 0.500 0.000
Cr 0.000 0.000 0.000
Cr 0.250 0.500 0.500
Cr 0.750 0.000 0.500
Cr 0.500 0.500 0.000
Cr 0.500 0.000 0.000
Cr 0.750 0.500 0.500
Se 0.250 0.250 0.420
Se 0.250 0.750 0.581
Se 0.000 0.549 0.359
Se 0.250 0.451 0.141
Se 0.250 0.951 0.859
Se 0.000 0.050 0.641
Se 0.000 0.250 0.920
Se 0.000 0.750 0.081
Se 0.250 0.550 0.859
Se 0.000 0.451 0.641
Se 0.000 0.951 0.359
Se 0.250 0.049 0.141
Se 0.750 0.250 0.420
Se 0.750 0.750 0.581
Se 0.500 0.549 0.359
Se 0.750 0.450 0.141
Se 0.750 0.951 0.859
Se 0.500 0.049 0.641
Se 0.500 0.250 0.920
Se 0.500 0.750 0.081
Se 0.750 0.550 0.859
Se 0.500 0.451 0.641
Se 0.500 0.951 0.359
Se 0.750 0.050 0.141
The shared sites:
1 0.000 0.750 0.754
2 0.000 0.250 0.245
3 0.250 0.750 0.255
4 0.250 0.250 0.745
5 0.500 0.750 0.754
6 0.500 0.250 0.246
7 0.750 0.750 0.255
8 0.750 0.250 0.745

Each line gives the elements on the shared sites in that order, the space group before relaxing if it isn't P1, the number of arrangements that symmetry makes the same as this one, the relaxed volume in Å³/atom, and the energy in meV per atom above the lowest state of YbUCr2Se6 that the search found. 

Yb U U Yb U Yb U Yb, Pmm2, ×8, 21.56, +12.6
Yb U U Yb U U Yb Yb, Pm, ×16, 21.55, +11.9
Yb U U U U Yb Yb Yb, P21/m, ×8, 21.60, +13.9
Yb Yb U U Yb Yb U U, Pmma, ×2, 21.52, +8.2
U U U U Yb Yb Yb Yb, Pbcm, ×4, 21.59, +13.4
Yb U U Yb U Yb Yb U, Pnma, ×4, 21.60, +14.3
U Yb U Yb U Yb U Yb, Amm2, ×2, 21.53, +10.0
U U U Yb Yb Yb U Yb, Pmm2, ×8, 21.55, +12.2
Yb U U Yb Yb U U Yb, Pmmn, ×2, 21.50, +11.0
U U U Yb U Yb Yb Yb, Pm, ×16, 21.56, +11.6

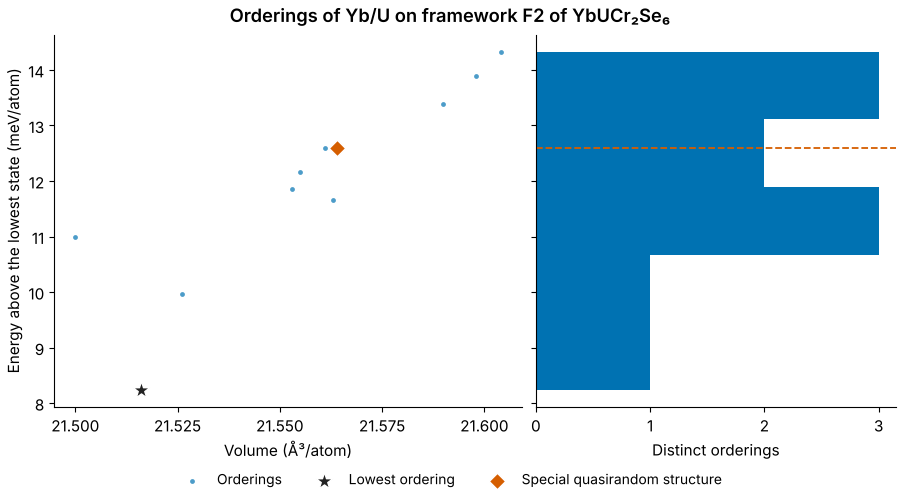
The 10 distinct orderings of Yb/U in the 40-atom cell of framework F2 lie from +8.2 to +14.3 meV/atom once relaxed. The special quasirandom structure lies at +12.6. The mean over all arrangements is +12.2.
